# Charges and bonding: Rb2Sr2AsN, polymorph F1

The nominal charges in Rb2Sr2AsN are Rb +1, Sr +2, As -3 and N -3.

Values are for ordering F1-1 (P-1) alone. It stands for 100% of this polymorph's weight at 300 K, which includes any orderings that have no DFT of their own.

Bader's analysis divides space at the surfaces across which the electron density has no gradient, so that each nucleus has a basin. The basins were found in the density of all electrons, rebuilt from the projector-augmented waves, with the weights of Yu and Trinkle in critic2. The smooth valence density was then added up in them, since a grid can't resolve the cusps at the nuclei.

The cell has 48 atoms, and these vectors in Å, which fix the axes x, y and z and all fractional coordinates: a₁ = (7.6568, 0.0259, 0.0073); a₂ = (0.3074, 15.3319, -0.0626); a₃ = (2.0745, 1.7496, 16.5284). The density is that of r²SCAN+rVV10 in VASP at 600 eV, on a 5×2×2 mesh of k-points, and is tabulated on a grid of 120×240×240 points.

```
       N       E                     dE             d eps       ncg     rms          rms(c)
DAV:   1    -0.785335734300E+03   -0.78534E+03   -0.14268E+01  7240   0.106E+01    0.535E+01
DAV:   2    -0.785174835872E+03    0.16090E+00   -0.99862E-01  9920   0.330E+00    0.310E+01
DAV:   3    -0.785199936979E+03   -0.25101E-01   -0.69303E-01 10424   0.149E+00    0.129E+01
DAV:   4    -0.785549333253E+03   -0.34940E+00   -0.12349E+00  9896   0.197E+00    0.940E+00
DAV:   5    -0.785276426595E+03    0.27291E+00   -0.35608E+00 10112   0.204E+00    0.417E+00
DAV:   6    -0.785182389689E+03    0.94037E-01   -0.34231E-01  9792   0.110E+00    0.231E+00
DAV:   7    -0.785169364306E+03    0.13025E-01   -0.53918E-02 10368   0.416E-01    0.452E-01
DAV:   8    -0.785168393542E+03    0.97076E-03   -0.11809E-02 12072   0.213E-01    0.338E-01
DAV:   9    -0.785167898012E+03    0.49553E-03   -0.36090E-03  9640   0.114E-01    0.241E-01
DAV:  10    -0.785167859568E+03    0.38443E-04   -0.72780E-04  8584   0.652E-02    0.211E-01
DAV:  11    -0.785167859830E+03   -0.26172E-06   -0.17513E-04  6464   0.278E-02    0.743E-02
DAV:  12    -0.785167855903E+03    0.39269E-05   -0.87204E-05  6440   0.267E-02
   1 F= -.78516786E+03 E0= -.78513741E+03  d E =-.608864E-01
```

This is critic2's table, with the atoms in order of atomic number. Volumes are in bohr³, each of 0.14818 Å³. The last column has the valence electrons in each basin, and the columns cp, ncp and mult, which label the sites, aren't used. Nor are Pop and Lap, the sums of the whole density and its Laplacian, which the cusps spoil.

```
* Integrated atomic properties
# Integrable properties 1 to 4
# Id   cp   ncp   Name  Z   mult     Volume            Pop             Lap          electrons
  1    1    1      N    7   --   1.47021260E+02  8.95887492E+00 -1.21671783E-01  6.95305883E+00
  2    2    1      N    7   --   1.47021260E+02  8.95887492E+00 -1.21671783E-01  6.95305883E+00
  3    3    2      N    7   --   1.07882607E+02  7.72372472E+00  4.19934975E-01  5.73540051E+00
  4    4    2      N    7   --   1.07882607E+02  7.72372472E+00  4.19934975E-01  5.73540051E+00
  5    5    3      N    7   --   1.62450363E+02  8.97965622E+00  2.18268279E-02  6.99388149E+00
  6    6    3      N    7   --   1.62450363E+02  8.97965622E+00  2.18268279E-02  6.99388149E+00
  7    7    4      N    7   --   1.06685841E+02  7.74743716E+00  6.32616664E-01  5.74009102E+00
  8    8    4      N    7   --   1.06685841E+02  7.74743716E+00  6.32616664E-01  5.74009102E+00
  9    9    5      As   33  --   3.98079907E+02  3.34623022E+01  4.58901049E-02  1.70293331E+01
  10   10   5      As   33  --   3.98079907E+02  3.34623022E+01  4.58901055E-02  1.70293331E+01
  11   11   6      As   33  --   4.10578427E+02  3.40799787E+01  1.98537755E-02  1.70675823E+01
  12   12   6      As   33  --   4.10578427E+02  3.40799787E+01  1.98537756E-02  1.70675823E+01
  13   13   7      As   33  --   4.03373958E+02  3.38425733E+01 -3.40314752E-01  1.70516876E+01
  14   14   7      As   33  --   4.03373958E+02  3.38425733E+01 -3.40314757E-01  1.70516876E+01
  15   15   8      As   33  --   3.92516034E+02  3.56279712E+01 -1.50116139E+00  1.70158796E+01
  16   16   8      As   33  --   3.92516034E+02  3.56279712E+01 -1.50116139E+00  1.70158796E+01
  17   17   9      Rb   37  --   5.48763711E+02  3.63887949E+01  7.48970296E-01  8.87463831E+00
  18   18   10     Rb   37  --   2.57230097E+02  3.60055977E+01  1.96310877E-02  8.32437686E+00
  19   19   11     Rb   37  --   4.98482784E+02  3.69042430E+01  2.79000356E-01  8.76094397E+00
  20   20   12     Rb   37  --   2.73291081E+02  3.55656662E+01 -6.02521930E-01  8.34154455E+00
  21   21   12     Rb   37  --   2.73291081E+02  3.55656662E+01 -6.02521928E-01  8.34154455E+00
  22   22   11     Rb   37  --   4.98482784E+02  3.69042430E+01  2.79000355E-01  8.76094397E+00
  23   23   10     Rb   37  --   2.57230097E+02  3.60055977E+01  1.96310913E-02  8.32437686E+00
  24   24   9      Rb   37  --   5.48763711E+02  3.63887949E+01  7.48970295E-01  8.87463831E+00
  25   25   13     Rb   37  --   5.25009031E+02  3.98928919E+01  2.41972047E-01  8.82108920E+00
  26   26   14     Rb   37  --   2.58583165E+02  3.65043999E+01  2.70833634E-01  8.33128144E+00
  27   27   15     Rb   37  --   4.73433982E+02  3.56783124E+01  4.46207044E-01  8.71581447E+00
  28   28   16     Rb   37  --   2.51479740E+02  3.47734774E+01  2.08808442E-01  8.30079571E+00
  29   29   16     Rb   37  --   2.51479740E+02  3.47734774E+01  2.08808441E-01  8.30079571E+00
  30   30   15     Rb   37  --   4.73433982E+02  3.56783124E+01  4.46207045E-01  8.71581447E+00
  31   31   14     Rb   37  --   2.58583165E+02  3.65043999E+01  2.70833635E-01  8.33128144E+00
  32   32   13     Rb   37  --   5.25009031E+02  3.98928919E+01  2.41972044E-01  8.82108920E+00
  33   33   17     Sr   38  --   1.74624829E+02  4.33456206E+01  2.19672261E-01  8.75921053E+00
  34   34   18     Sr   38  --   1.49709757E+02  3.50441666E+01 -3.47327989E-02  8.66959932E+00
  35   35   18     Sr   38  --   1.49709757E+02  3.50441666E+01 -3.47327988E-02  8.66959932E+00
  36   36   17     Sr   38  --   1.74624829E+02  4.33456206E+01  2.19672257E-01  8.75921053E+00
  37   37   19     Sr   38  --   1.35710538E+02  3.60775924E+01 -6.44880805E-01  8.61078572E+00
  38   38   20     Sr   38  --   1.52360290E+02  3.52261440E+01 -1.28984122E-01  8.69614110E+00
  39   39   20     Sr   38  --   1.52360290E+02  3.52261440E+01 -1.28984122E-01  8.69614110E+00
  40   40   19     Sr   38  --   1.35710538E+02  3.60775924E+01 -6.44880805E-01  8.61078572E+00
  41   41   21     Sr   38  --   1.49991311E+02  3.52214826E+01 -6.30133165E-02  8.66386229E+00
  42   42   22     Sr   38  --   1.74189653E+02  3.72869908E+01  8.67767274E-03  8.74857580E+00
  43   43   22     Sr   38  --   1.74189653E+02  3.72869908E+01  8.67767267E-03  8.74857580E+00
  44   44   21     Sr   38  --   1.49991311E+02  3.52214826E+01 -6.30133165E-02  8.66386229E+00
  45   45   23     Sr   38  --   1.95582769E+02  3.86729219E+01 -2.39766861E-02  8.85398224E+00
  46   46   24     Sr   38  --   1.38426282E+02  3.52805252E+01 -1.98301620E-01  8.63226988E+00
  47   47   24     Sr   38  --   1.38426282E+02  3.52805252E+01 -1.98301620E-01  8.63226988E+00
  48   48   23     Sr   38  --   1.95582769E+02  3.86729219E+01 -2.39766860E-02  8.85398224E+00
  49    --   --    ??   --  --   1.26249425E+02  6.16771585E-01  1.51328044E-01  6.16347731E-01
------------------------------------------------------------------------------------------------
  Sum                            1.30971643E+04  1.51719946E+03  2.52253218E-11  4.63999999E+02
```

critic2 took 34.4 s, reading the grids included, with 16 threads (AMD EPYC).

The basins hold 464.000 of the cell's 464 valence electrons, and fill 1940.80 of its 1940.80 Å³. An atom's charge is the valence count that the calculation gives it, less the electrons N in its basin. Its radius is that of a sphere of the basin's volume.

| Site | Atoms | Fractional position | Valence | N | Charge (e) | Volume (Å³) | Radius (Å) |
| --- | --- | --- | --- | --- | --- | --- | --- |
| Rb1 | 2 | 0.278 0.775 0.399 | 9 | 8.875 | +0.125 | 81.32 | 2.69 |
| Rb2 | 2 | 0.175 0.231 0.734 | 9 | 8.324 | +0.676 | 38.12 | 2.09 |
| Rb3 | 2 | 0.766 0.503 0.395 | 9 | 8.761 | +0.239 | 73.87 | 2.60 |
| Rb4 | 2 | 0.718 0.454 0.735 | 9 | 8.341 | +0.659 | 40.50 | 2.13 |
| Rb5 | 2 | 0.301 0.270 0.396 | 9 | 8.821 | +0.179 | 77.80 | 2.65 |
| Rb6 | 2 | 0.147 0.746 0.733 | 9 | 8.331 | +0.669 | 38.32 | 2.09 |
| Rb7 | 2 | 0.773 0.002 0.400 | 9 | 8.716 | +0.284 | 70.16 | 2.56 |
| Rb8 | 2 | 0.695 0.961 0.749 | 9 | 8.301 | +0.699 | 37.27 | 2.07 |
| Sr1 | 2 | 0.375 0.313 0.899 | 10 | 8.759 | +1.241 | 25.88 | 1.83 |
| Sr2 | 2 | 0.079 0.911 0.102 | 10 | 8.670 | +1.330 | 22.18 | 1.74 |
| Sr3 | 2 | 0.389 0.080 0.900 | 10 | 8.611 | +1.389 | 20.11 | 1.69 |
| Sr4 | 2 | 0.087 0.686 0.079 | 10 | 8.696 | +1.304 | 22.58 | 1.75 |
| Sr5 | 2 | 0.362 0.820 0.901 | 10 | 8.664 | +1.336 | 22.23 | 1.74 |
| Sr6 | 2 | 0.086 0.407 0.100 | 10 | 8.749 | +1.251 | 25.81 | 1.83 |
| Sr7 | 2 | 0.376 0.589 0.892 | 10 | 8.854 | +1.146 | 28.98 | 1.91 |
| Sr8 | 2 | 0.116 0.174 0.077 | 10 | 8.632 | +1.368 | 20.51 | 1.70 |
| As1 | 2 | 0.679 0.218 0.806 | 15 | 17.029 | -2.029 | 58.99 | 2.41 |
| As2 | 2 | 0.157 0.459 0.811 | 15 | 17.068 | -2.068 | 60.84 | 2.44 |
| As3 | 2 | 0.670 0.718 0.809 | 15 | 17.052 | -2.052 | 59.77 | 2.43 |
| As4 | 2 | 0.159 0.961 0.804 | 15 | 17.016 | -2.016 | 58.16 | 2.40 |
| N1 | 2 | 0.152 0.198 0.925 | 5 | 6.953 | -1.953 | 21.79 | 1.73 |
| N2 | 2 | 0.322 0.017 0.057 | 5 | 5.735 | -0.735 | 15.99 | 1.56 |
| N3 | 2 | 0.137 0.695 0.928 | 5 | 6.994 | -1.994 | 24.07 | 1.79 |
| N4 | 2 | 0.566 0.927 0.941 | 5 | 5.740 | -0.740 | 15.81 | 1.56 |

The density also has 1 maxima away from the nuclei, whose 0.62 electrons a cell belong to no atom here. The largest holds 0.62.

For an error bar the charges were found again in r²SCAN with lighter settings: 500 eV, a 3×2×2 mesh, a grid of 96×192×200 points and no rVV10.

```
* Integrated atomic properties
# Integrable properties 1 to 4
# Id   cp   ncp   Name  Z   mult     Volume            Pop             Lap          electrons
  1    1    1      N    7   --   1.46847387E+02  8.97197565E+00 -2.04561633E-01  6.95382862E+00
  2    2    1      N    7   --   1.46847387E+02  8.97197565E+00 -2.04561633E-01  6.95382862E+00
  3    3    2      N    7   --   1.07994036E+02  7.69479008E+00 -5.09448238E-02  5.73746115E+00
  4    4    2      N    7   --   1.07994036E+02  7.69479008E+00 -5.09448238E-02  5.73746115E+00
  5    5    3      N    7   --   1.62166257E+02  8.94885664E+00 -5.90301434E-01  6.99397709E+00
  6    6    3      N    7   --   1.62166257E+02  8.94885664E+00 -5.90301434E-01  6.99397709E+00
  7    7    4      N    7   --   1.06905797E+02  7.73676497E+00 -3.19343174E-01  5.74714581E+00
  8    8    4      N    7   --   1.06905797E+02  7.73676497E+00 -3.19343174E-01  5.74714581E+00
  9    9    5      As   33  --   3.97684907E+02  3.66364364E+01 -5.55956970E-01  1.70323978E+01
  10   10   5      As   33  --   3.97684907E+02  3.66364364E+01 -5.55956970E-01  1.70323978E+01
  11   11   6      As   33  --   4.10067775E+02  4.34565907E+01 -3.32567905E-01  1.70701929E+01
  12   12   6      As   33  --   4.10067775E+02  4.34565907E+01 -3.32567905E-01  1.70701929E+01
  13   13   7      As   33  --   4.02852362E+02  3.48146390E+01 -3.19469626E+00  1.70541740E+01
  14   14   7      As   33  --   4.02852362E+02  3.48146390E+01 -3.19469626E+00  1.70541740E+01
  15   15   8      As   33  --   3.92136498E+02  3.34909994E+01 -4.52190200E-01  1.70181167E+01
  16   16   8      As   33  --   3.92136498E+02  3.34909994E+01 -4.52190199E-01  1.70181167E+01
  17   17   9      Rb   37  --   5.44475754E+02  3.56750710E+01 -4.55781247E-01  8.86341863E+00
  18   18   10     Rb   37  --   2.57138904E+02  3.49326490E+01  4.46592664E-02  8.32163780E+00
  19   19   11     Rb   37  --   5.02310301E+02  3.51559612E+01  1.69231544E+00  8.76601766E+00
  20   20   12     Rb   37  --   2.73241540E+02  3.88546779E+01 -5.87611452E-01  8.33930405E+00
  21   21   12     Rb   37  --   2.73241540E+02  3.88546779E+01 -5.87611452E-01  8.33930405E+00
  22   22   11     Rb   37  --   5.02310301E+02  3.51559612E+01  1.69231544E+00  8.76601766E+00
  23   23   10     Rb   37  --   2.57138904E+02  3.49326490E+01  4.46592687E-02  8.32163780E+00
  24   24   9      Rb   37  --   5.44475754E+02  3.56750710E+01 -4.55781250E-01  8.86341863E+00
  25   25   13     Rb   37  --   4.95931410E+02  4.67751269E+01  3.29852878E-01  8.75760936E+00
  26   26   14     Rb   37  --   2.58532944E+02  3.63125469E+01  7.59329591E-01  8.32857568E+00
  27   27   15     Rb   37  --   4.73026072E+02  3.66434313E+01  8.45214379E-01  8.71168981E+00
  28   28   16     Rb   37  --   2.51310423E+02  3.47052794E+01 -6.87905285E-02  8.29818992E+00
  29   29   16     Rb   37  --   2.51310423E+02  3.47052794E+01 -6.87905265E-02  8.29818992E+00
  30   30   15     Rb   37  --   4.73026072E+02  3.66434313E+01  8.45214377E-01  8.71168981E+00
  31   31   14     Rb   37  --   2.58532944E+02  3.63125469E+01  7.59329592E-01  8.32857568E+00
  32   32   13     Rb   37  --   4.95931410E+02  4.67751269E+01  3.29852874E-01  8.75760936E+00
  33   33   17     Sr   38  --   1.74415020E+02  5.06546612E+01  1.48728073E+00  8.75711625E+00
  34   34   18     Sr   38  --   1.49593118E+02  3.49953039E+01 -1.33502094E-02  8.66767093E+00
  35   35   18     Sr   38  --   1.49593118E+02  3.49953039E+01 -1.33502094E-02  8.66767093E+00
  36   36   17     Sr   38  --   1.74415020E+02  5.06546612E+01  1.48728073E+00  8.75711625E+00
  37   37   19     Sr   38  --   1.35672386E+02  3.49988179E+01  3.18514144E-01  8.60979153E+00
  38   38   20     Sr   38  --   1.52575413E+02  3.52015622E+01  4.65665156E-01  8.69643634E+00
  39   39   20     Sr   38  --   1.52575413E+02  3.52015622E+01  4.65665156E-01  8.69643634E+00
  40   40   19     Sr   38  --   1.35672386E+02  3.49988179E+01  3.18514144E-01  8.60979153E+00
  41   41   21     Sr   38  --   1.49916076E+02  3.52300892E+01 -5.82882393E-03  8.66201200E+00
  42   42   22     Sr   38  --   1.73895976E+02  3.76454687E+01  7.20603966E-01  8.74628279E+00
  43   43   22     Sr   38  --   1.73895976E+02  3.76454687E+01  7.20603966E-01  8.74628279E+00
  44   44   21     Sr   38  --   1.49916076E+02  3.52300892E+01 -5.82882360E-03  8.66201200E+00
  45   45   23     Sr   38  --   1.93439092E+02  3.62211754E+01 -5.80924172E-02  8.84468824E+00
  46   46   24     Sr   38  --   1.38609283E+02  3.49640275E+01  2.55845889E-01  8.63201564E+00
  47   47   24     Sr   38  --   1.38609283E+02  3.49640275E+01  2.55845889E-01  8.63201564E+00
  48   48   23     Sr   38  --   1.93439092E+02  3.62211754E+01 -5.80924172E-02  8.84468824E+00
  49    --   --    ??   --  --   1.32538806E+02  6.51073599E-01 -1.39561237E-01  6.50220634E-01
  50    --   --    ??   --  --   3.15739971E+01  6.51497939E-02  4.05162542E-02  6.51385124E-02
  51    --   --    ??   --  --   3.15739972E+01  6.51497939E-02  4.05162544E-02  6.51385125E-02
------------------------------------------------------------------------------------------------
  Sum                            1.30971643E+04  1.56221518E+03 -1.41497647E-11  4.63999999E+02
```

critic2 took 14.9 s, reading the grids included, with 16 threads (Intel(R) Xeon(R) Processor).

The error bar is the size of the change in each element's mean. It covers the settings, but neither the functional nor the choice of how to divide space.

| Element | First run (e) | Lighter settings (e) | ± |
| --- | --- | --- | --- |
| Rb | +0.441 | +0.452 | 0.010 |
| Sr | +1.296 | +1.298 | 0.002 |
| As | -2.041 | -2.044 | 0.003 |
| N | -1.356 | -1.358 | 0.002 |

Hirshfeld's rule divides space otherwise. It shares the density at each point among the atoms in proportion to their free, neutral densities, and usually gives smaller charges. Here it was applied to the smooth valence density of the first run.

```
* Integrated atomic properties
# Integrable properties 1 to 4
# Id   cp   ncp   Name  Z   mult     Volume            Pop             Lap          electrons
  1    1    1      N    7   --   7.13740011E+01  7.59057633E+00 -2.18038639E+00  5.58449370E+00
  2    2    1      N    7   --   7.13740011E+01  7.59057633E+00 -2.18038639E+00  5.58449370E+00
  3    3    2      N    7   --   6.73492558E+01  7.14982733E+00 -1.27229611E+00  5.16213430E+00
  4    4    2      N    7   --   6.73492558E+01  7.14982733E+00 -1.27229611E+00  5.16213430E+00
  5    5    3      N    7   --   7.33813064E+01  7.56947850E+00 -2.16818440E+00  5.58365462E+00
  6    6    3      N    7   --   7.33813064E+01  7.56947850E+00 -2.16818440E+00  5.58365462E+00
  7    7    4      N    7   --   6.70758002E+01  7.17228077E+00 -1.27553860E+00  5.16555102E+00
  8    8    4      N    7   --   6.70758002E+01  7.17228077E+00 -1.27553860E+00  5.16555102E+00
  9    9    5      As   33  --   2.07674209E+02  3.19051871E+01 -1.46477090E+00  1.54469142E+01
  10   10   5      As   33  --   2.07674209E+02  3.19051871E+01 -1.46477090E+00  1.54469142E+01
  11   11   6      As   33  --   2.08773088E+02  3.24875832E+01 -1.47620381E+00  1.54498135E+01
  12   12   6      As   33  --   2.08773088E+02  3.24875832E+01 -1.47620381E+00  1.54498135E+01
  13   13   7      As   33  --   2.07148910E+02  3.22637642E+01 -1.46676871E+00  1.54471257E+01
  14   14   7      As   33  --   2.07148910E+02  3.22637642E+01 -1.46676871E+00  1.54471257E+01
  15   15   8      As   33  --   2.06313590E+02  3.40858338E+01 -1.46593893E+00  1.54481881E+01
  16   16   8      As   33  --   2.06313590E+02  3.40858338E+01 -1.46593893E+00  1.54481881E+01
  17   17   9      Rb   37  --   4.96243406E+02  3.63911041E+01  1.47777709E-01  8.87933174E+00
  18   18   10     Rb   37  --   3.43105875E+02  3.64023359E+01  2.26250533E-01  8.72493022E+00
  19   19   11     Rb   37  --   5.02453401E+02  3.70199173E+01  1.46624870E-01  8.87883675E+00
  20   20   12     Rb   37  --   3.66747654E+02  3.59652756E+01  2.10161831E-01  8.74461968E+00
  21   21   12     Rb   37  --   3.66747654E+02  3.59652756E+01  2.10161831E-01  8.74461968E+00
  22   22   11     Rb   37  --   5.02453401E+02  3.70199173E+01  1.46624870E-01  8.87883675E+00
  23   23   10     Rb   37  --   3.43105875E+02  3.64023359E+01  2.26250533E-01  8.72493022E+00
  24   24   9      Rb   37  --   4.96243406E+02  3.63911041E+01  1.47777709E-01  8.87933174E+00
  25   25   13     Rb   37  --   4.98665148E+02  3.99457691E+01  1.46881529E-01  8.87634171E+00
  26   26   14     Rb   37  --   3.44668975E+02  3.69005975E+01  2.24307463E-01  8.73148893E+00
  27   27   15     Rb   37  --   4.95048488E+02  3.58372110E+01  1.50873980E-01  8.87709183E+00
  28   28   16     Rb   37  --   3.36288008E+02  3.51847325E+01  3.09736041E-01  8.71590088E+00
  29   29   16     Rb   37  --   3.36288008E+02  3.51847325E+01  3.09736041E-01  8.71590088E+00
  30   30   15     Rb   37  --   4.95048488E+02  3.58372110E+01  1.50873980E-01  8.87709183E+00
  31   31   14     Rb   37  --   3.44668975E+02  3.69005975E+01  2.24307464E-01  8.73148893E+00
  32   32   13     Rb   37  --   4.98665148E+02  3.99457691E+01  1.46881529E-01  8.87634171E+00
  33   33   17     Sr   38  --   2.74784929E+02  4.43486063E+01  1.12445938E+00  9.77323917E+00
  34   34   18     Sr   38  --   2.43519142E+02  3.61294564E+01  1.53272719E+00  9.76577940E+00
  35   35   18     Sr   38  --   2.43519142E+02  3.61294564E+01  1.53272719E+00  9.76577940E+00
  36   36   17     Sr   38  --   2.74784929E+02  4.43486063E+01  1.12445938E+00  9.77323917E+00
  37   37   19     Sr   38  --   2.34458651E+02  3.72515930E+01  1.87045057E+00  9.79220233E+00
  38   38   20     Sr   38  --   2.49281277E+02  3.63213296E+01  1.36428553E+00  9.79966669E+00
  39   39   20     Sr   38  --   2.49281277E+02  3.63213296E+01  1.36428553E+00  9.79966669E+00
  40   40   19     Sr   38  --   2.34458651E+02  3.72515930E+01  1.87045057E+00  9.79220233E+00
  41   41   21     Sr   38  --   2.46047277E+02  3.63150908E+01  1.52066214E+00  9.76803373E+00
  42   42   22     Sr   38  --   2.80009430E+02  3.83041397E+01  1.09828387E+00  9.77687349E+00
  43   43   22     Sr   38  --   2.80009430E+02  3.83041397E+01  1.09828387E+00  9.77687349E+00
  44   44   21     Sr   38  --   2.46047277E+02  3.63150908E+01  1.52066214E+00  9.76803373E+00
  45   45   23     Sr   38  --   3.02029637E+02  3.96454604E+01  1.01398172E+00  9.83672699E+00
  46   46   24     Sr   38  --   2.26140672E+02  3.64125812E+01  1.68262350E+00  9.77106096E+00
  47   47   24     Sr   38  --   2.26140672E+02  3.64125812E+01  1.68262350E+00  9.77106096E+00
  48   48   23     Sr   38  --   3.02029637E+02  3.96454604E+01  1.01398172E+00  9.83672699E+00
------------------------------------------------------------------------------------------------
  Sum                            1.30971643E+04  1.51719946E+03 -9.75999281E-11  4.63999999E+02
```

critic2 took 51.4 s, reading the grids included, with 16 threads (AMD EPYC).

| Element | Valence | Mean N | Hirshfeld charge (e) | Bader charge (e) |
| --- | --- | --- | --- | --- |
| Rb | 9 | 8.804 | +0.196 | +0.441 |
| Sr | 10 | 9.785 | +0.215 | +1.296 |
| As | 15 | 15.448 | -0.448 | -2.041 |
| N | 5 | 5.374 | -0.374 | -1.356 |

The nominal charges are oxidation states that were assumed with the composition, and not calculated, so they need not be this structure's. Against them the mean Bader charges are Rb +0.44 for +1 (44%), Sr +1.30 for +2 (65%), As -2.04 for -3 (68%) and N -1.36 for -3 (45%).

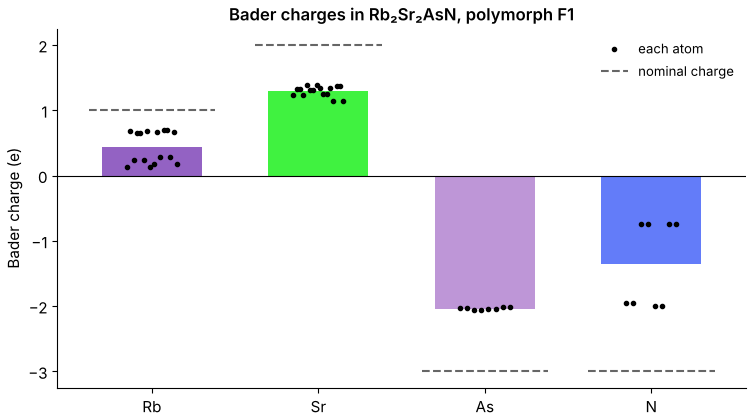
The Bader charge of each atom (dots) and each element's mean (bars), with the assumed nominal charges (dashed).

Neighbours are pairs with no third atom in the sphere that they span, and within 1.2 times either atom's nearest distance, with each distance scaled by the two covalent radii. A contact with under a fifth of the density of the densest one between the same elements is left out, as is one whose line dips twice. Along each pair's straight line the density of all electrons was interpolated, and its least value found. That lies close to the bond critical point of an unbent bond. It is low where closed shells touch, and higher where electrons are shared. Its place divides the distance into two radii.

| Pair | Distance (Å) | In the cell | Least density (e/Å³) | First radius (Å) | Second radius (Å) |
| --- | --- | --- | --- | --- | --- |
| N2–N4 | 1.227 | 2 | 3.421 | 0.61 | 0.61 |
| Sr1–N1 | 2.453 | 2 | 0.326 | 1.25 | 1.20 |
| Sr6–N3 | 2.462 | 2 | 0.320 | 1.26 | 1.21 |
| Sr7–N3 | 2.482 | 2 | 0.308 | 1.27 | 1.22 |
| Sr5–N4 | 2.498 | 2 | 0.249 | 1.30 | 1.20 |
| Sr2–N2 | 2.500 | 2 | 0.250 | 1.30 | 1.20 |
| Sr4–N3 | 2.506 | 2 | 0.281 | 1.28 | 1.23 |
| Sr8–N1 | 2.512 | 2 | 0.281 | 1.28 | 1.23 |
| Sr4–N1 | 2.521 | 2 | 0.290 | 1.29 | 1.24 |
| Sr3–N1 | 2.563 | 2 | 0.264 | 1.31 | 1.26 |
| Sr2–N1 | 2.568 | 2 | 0.259 | 1.31 | 1.26 |
| Sr5–N3 | 2.569 | 2 | 0.257 | 1.31 | 1.26 |
| Sr3–N2 | 2.702 | 2 | 0.164 | 1.41 | 1.30 |
| Sr3–N4 | 2.712 | 2 | 0.162 | 1.38 | 1.33 |
| Sr3–N4 | 2.755 | 2 | 0.151 | 1.41 | 1.35 |
| Sr8–N3 | 2.757 | 2 | 0.184 | 1.38 | 1.38 |
| Sr3–N2 | 2.773 | 2 | 0.146 | 1.41 | 1.36 |
| Sr8–N4 | 2.856 | 2 | 0.124 | 1.46 | 1.40 |
| Sr8–N2 | 2.862 | 2 | 0.122 | 1.46 | 1.40 |
| Sr1–As1 | 3.066 | 2 | 0.174 | 1.44 | 1.62 |
| Sr2–As4 | 3.071 | 2 | 0.172 | 1.44 | 1.63 |
| Sr6–As3 | 3.075 | 2 | 0.170 | 1.45 | 1.63 |
| Sr5–As4 | 3.083 | 2 | 0.168 | 1.45 | 1.63 |
| Sr6–As2 | 3.106 | 2 | 0.163 | 1.43 | 1.68 |
| Sr2–As1 | 3.107 | 2 | 0.162 | 1.46 | 1.65 |
| Sr1–As2 | 3.121 | 2 | 0.159 | 1.44 | 1.69 |
| Sr5–As3 | 3.125 | 2 | 0.157 | 1.44 | 1.69 |
| Sr7–As3 | 3.127 | 2 | 0.157 | 1.44 | 1.69 |
| Sr7–As2 | 3.145 | 2 | 0.153 | 1.45 | 1.70 |
| Sr4–As2 | 3.210 | 2 | 0.136 | 1.48 | 1.73 |
| Sr3–As4 | 3.242 | 2 | 0.133 | 1.49 | 1.75 |
| Sr3–As1 | 3.248 | 2 | 0.131 | 1.49 | 1.75 |
| Sr4–As1 | 3.260 | 2 | 0.128 | 1.50 | 1.76 |
| Sr8–As3 | 3.265 | 2 | 0.126 | 1.50 | 1.76 |
| Sr8–As4 | 3.319 | 2 | 0.118 | 1.53 | 1.79 |
| Rb2–N1 | 3.176 | 2 | 0.097 | 1.59 | 1.59 |
| Rb7–As4 | 3.376 | 2 | 0.096 | 1.59 | 1.79 |
| Rb5–As3 | 3.392 | 2 | 0.091 | 1.59 | 1.80 |
| Rb1–As1 | 3.397 | 2 | 0.092 | 1.60 | 1.80 |
| Rb3–As2 | 3.413 | 2 | 0.088 | 1.60 | 1.81 |
| Rb6–As4 | 3.630 | 2 | 0.073 | 1.67 | 1.96 |
| Rb4–As1 | 3.699 | 2 | 0.066 | 1.70 | 2.00 |
| Rb6–As3 | 3.733 | 2 | 0.063 | 1.68 | 2.05 |
| Rb4–As2 | 3.746 | 2 | 0.062 | 1.69 | 2.06 |
| Rb8–As3 | 3.758 | 2 | 0.061 | 1.69 | 2.07 |
| Rb8–As4 | 3.782 | 2 | 0.059 | 1.70 | 2.08 |
| Rb2–As1 | 3.835 | 2 | 0.056 | 1.73 | 2.11 |
| Rb2–As2 | 3.844 | 2 | 0.054 | 1.73 | 2.11 |
| Sr2–Sr4 | 3.504 | 2 | 0.062 | 1.75 | 1.75 |
| Sr1–Sr4 | 3.513 | 2 | 0.069 | 1.76 | 1.76 |
| Sr5–Sr7 | 3.558 | 2 | 0.064 | 1.78 | 1.78 |
| Sr2–Sr3 | 3.586 | 2 | 0.059 | 1.79 | 1.79 |
| Sr5–Sr8 | 3.631 | 2 | 0.052 | 1.82 | 1.82 |
| Sr6–Sr8 | 3.641 | 2 | 0.056 | 1.86 | 1.78 |
| Sr2–Sr5 | 4.121 | 2 | 0.023 | 2.06 | 2.06 |
| Sr6–Sr7 | 4.147 | 2 | 0.042 | 2.11 | 2.03 |
| Sr1–Sr6 | 4.158 | 2 | 0.024 | 2.08 | 2.08 |
| Sr1–Sr4 | 4.178 | 2 | 0.039 | 2.13 | 2.05 |
| Sr1–Sr7 | 4.213 | 2 | 0.040 | 2.15 | 2.06 |
| Rb2–Sr1 | 3.681 | 2 | 0.036 | 1.88 | 1.80 |
| Rb2–Sr2 | 3.698 | 2 | 0.033 | 1.89 | 1.81 |
| Rb6–Sr5 | 3.710 | 2 | 0.033 | 1.89 | 1.82 |
| Rb6–Sr6 | 3.748 | 2 | 0.034 | 1.91 | 1.84 |
| Rb8–Sr3 | 3.810 | 2 | 0.023 | 1.94 | 1.87 |
| Rb8–Sr8 | 3.813 | 2 | 0.025 | 1.94 | 1.87 |
| Rb2–Sr4 | 3.821 | 2 | 0.034 | 1.91 | 1.91 |
| Rb6–Sr8 | 3.843 | 2 | 0.029 | 1.96 | 1.88 |
| Rb8–Sr5 | 3.892 | 2 | 0.028 | 1.95 | 1.95 |
| Rb8–Sr2 | 3.926 | 2 | 0.027 | 1.96 | 1.96 |
| Rb2–Sr3 | 3.927 | 2 | 0.031 | 1.96 | 1.96 |
| Rb6–Sr7 | 3.940 | 2 | 0.033 | 1.97 | 1.97 |
| Rb4–Sr4 | 4.026 | 2 | 0.025 | 2.01 | 2.01 |
| Rb4–Sr1 | 4.049 | 2 | 0.025 | 2.02 | 2.02 |
| Rb4–Sr6 | 4.098 | 2 | 0.023 | 2.05 | 2.05 |
| Rb4–Sr7 | 4.141 | 2 | 0.019 | 2.07 | 2.07 |
| Rb6–Rb7 | 4.287 | 2 | 0.017 | 2.14 | 2.14 |
| Rb3–Rb4 | 4.296 | 2 | 0.016 | 2.15 | 2.15 |
| Rb5–Rb6 | 4.301 | 2 | 0.015 | 2.15 | 2.15 |
| Rb1–Rb2 | 4.351 | 2 | 0.015 | 2.18 | 2.18 |
| Rb1–Rb4 | 4.365 | 2 | 0.016 | 2.18 | 2.18 |
| Rb2–Rb7 | 4.382 | 2 | 0.013 | 2.19 | 2.19 |
| Rb2–Rb3 | 4.419 | 2 | 0.014 | 2.21 | 2.21 |
| Rb5–Rb8 | 4.484 | 2 | 0.015 | 2.29 | 2.20 |
| Rb1–Rb2 | 4.497 | 2 | 0.012 | 2.25 | 2.25 |
| Rb5–Rb6 | 4.510 | 2 | 0.011 | 2.25 | 2.25 |
| Rb1–Rb8 | 4.520 | 2 | 0.012 | 2.26 | 2.26 |
| Rb7–Rb8 | 4.521 | 2 | 0.015 | 2.31 | 2.22 |
| Rb3–Rb4 | 4.524 | 2 | 0.011 | 2.26 | 2.26 |
| Rb4–Rb5 | 4.560 | 2 | 0.011 | 2.28 | 2.28 |
| Rb3–Rb6 | 4.563 | 2 | 0.011 | 2.28 | 2.28 |

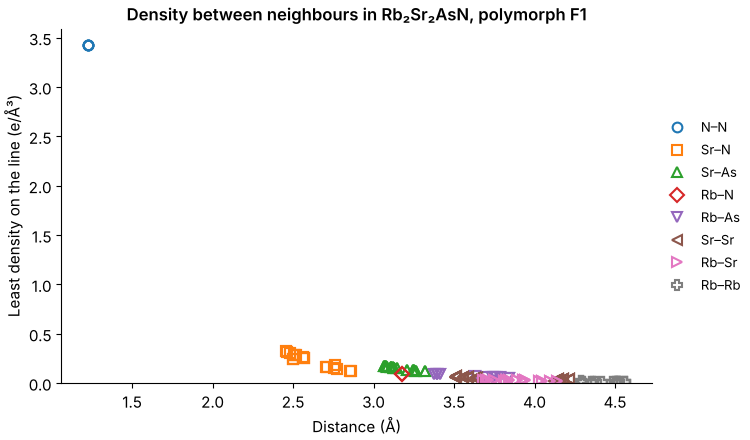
The least electron density on the straight line between each pair of neighbours, against their distance.

This is the density in e/Å³ along the densest contact of each pair of elements, against the share of the way from the first atom to the second.

| Share | N–N, 1.23 Å | Sr–N, 2.45 Å | Sr–As, 3.07 Å | Rb–N, 3.18 Å | Rb–As, 3.38 Å | Sr–Sr, 3.51 Å | Rb–Sr, 3.68 Å | Rb–Rb, 4.29 Å |
| --- | --- | --- | --- | --- | --- | --- | --- | --- |
| 0.15 | 15.5 | 18.5 | 6.63 | 5.87 | 4.65 | 4.32 | 3.56 | 2.46 |
| 0.20 | 6.3 | 5.25 | 3 | 2.52 | 2.18 | 2.17 | 1.77 | 1.12 |
| 0.25 | 4.39 | 2.96 | 1.65 | 1.42 | 1.16 | 1.01 | 0.857 | 0.445 |
| 0.30 | 3.91 | 1.84 | 0.827 | 0.736 | 0.562 | 0.429 | 0.377 | 0.166 |
| 0.35 | 3.69 | 1.08 | 0.409 | 0.364 | 0.266 | 0.191 | 0.163 | 0.064 |
| 0.40 | 3.55 | 0.631 | 0.231 | 0.186 | 0.14 | 0.104 | 0.0768 | 0.0296 |
| 0.45 | 3.46 | 0.406 | 0.176 | 0.114 | 0.0988 | 0.0761 | 0.0451 | 0.019 |
| 0.50 | 3.42 | 0.329 | 0.184 | 0.0965 | 0.102 | 0.0694 | 0.0366 | 0.0168 |
| 0.55 | 3.46 | 0.35 | 0.229 | 0.113 | 0.134 | 0.0751 | 0.0409 | 0.0193 |
| 0.60 | 3.55 | 0.45 | 0.306 | 0.161 | 0.194 | 0.103 | 0.0633 | 0.03 |
| 0.65 | 3.69 | 0.644 | 0.429 | 0.252 | 0.293 | 0.189 | 0.132 | 0.0636 |
| 0.70 | 3.91 | 0.982 | 0.61 | 0.42 | 0.453 | 0.429 | 0.327 | 0.164 |
| 0.75 | 4.39 | 1.51 | 0.968 | 0.741 | 0.718 | 1.01 | 0.829 | 0.441 |
| 0.80 | 6.31 | 2.28 | 2.24 | 1.34 | 1.47 | 2.17 | 1.91 | 1.12 |
| 0.85 | 15.5 | 3.24 | 9.3 | 2.32 | 5.75 | 4.32 | 3.88 | 2.47 |

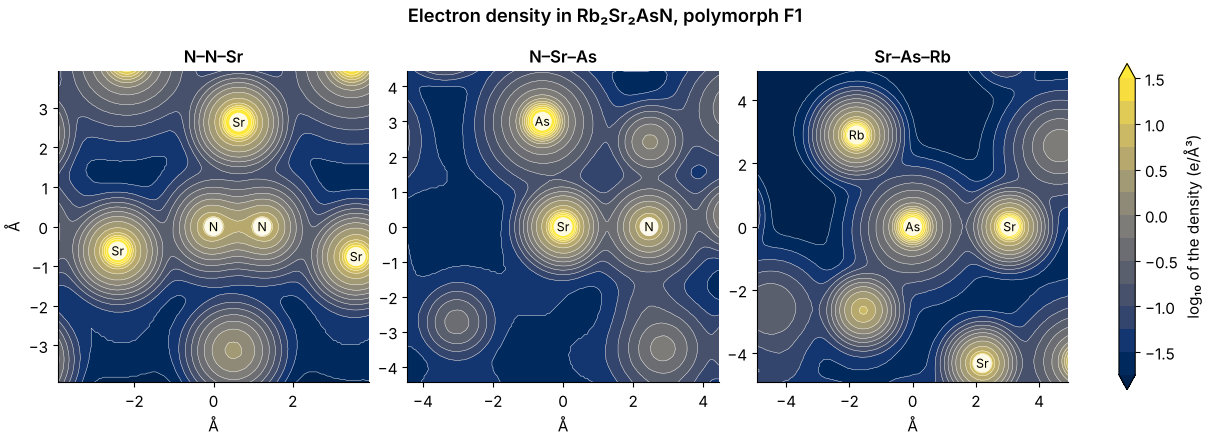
The density of all electrons in planes through N–N–Sr, N–Sr–As and Sr–As–Rb, with contours a quarter of a decade apart. Atoms within 0.35 Å of a plane are labelled.

The electron localisation function, ELF, is near 1 where electrons pair, 0.5 in a uniform gas, and near 0 between closed shells. It was found from the smooth valence orbitals on a grid of 48×96×100 points, so it is only qualitative near a nucleus, and means nothing inside the cores. These are its values along the same lines.

| Share | N–N | Sr–N | Sr–As | Rb–N | Rb–As | Sr–Sr | Rb–Sr | Rb–Rb |
| --- | --- | --- | --- | --- | --- | --- | --- | --- |
| 0.25 | 0.49 | 0.87 | 0.85 | 0.89 | 0.88 | 0.82 | 0.86 | 0.80 |
| 0.30 | 0.65 | 0.85 | 0.73 | 0.83 | 0.77 | 0.53 | 0.73 | 0.54 |
| 0.35 | 0.76 | 0.73 | 0.41 | 0.63 | 0.46 | 0.17 | 0.40 | 0.16 |
| 0.40 | 0.83 | 0.45 | 0.15 | 0.26 | 0.12 | 0.06 | 0.10 | 0.03 |
| 0.45 | 0.86 | 0.20 | 0.12 | 0.07 | 0.06 | 0.05 | 0.03 | 0.02 |
| 0.50 | 0.87 | 0.14 | 0.27 | 0.07 | 0.15 | 0.06 | 0.02 | 0.02 |
| 0.55 | 0.86 | 0.25 | 0.56 | 0.21 | 0.43 | 0.05 | 0.02 | 0.02 |
| 0.60 | 0.83 | 0.50 | 0.70 | 0.49 | 0.67 | 0.05 | 0.04 | 0.04 |
| 0.65 | 0.76 | 0.71 | 0.72 | 0.68 | 0.72 | 0.18 | 0.17 | 0.15 |
| 0.70 | 0.64 | 0.80 | 0.73 | 0.77 | 0.72 | 0.55 | 0.56 | 0.53 |
| 0.75 | 0.48 | 0.82 | 0.70 | 0.82 | 0.72 | 0.82 | 0.83 | 0.80 |

| Pair | Mean ELF where the density is least |
| --- | --- |
| N–N | 0.87 |
| Sr–N | 0.10 |
| Sr–As | 0.13 |
| Rb–N | 0.07 |
| Rb–As | 0.06 |
| Sr–Sr | 0.07 |
| Rb–Sr | 0.02 |
| Rb–Rb | 0.02 |

Its maxima above 0.6 that lie over 0.45 Å from every nucleus mark bonding pairs, lone pairs, or the closed outer shell of an anion or a cation. One this close to a heavy atom can lie inside its core. In a void with almost no density the function is unreliable. This is the highest beside each site.

| Nearest site | ELF | Fractional position | Distance (Å) | Next nearest | Its distance (Å) |
| --- | --- | --- | --- | --- | --- |
| Sr7 | 0.94 | 0.562 0.479 0.970 | 2.54 | Sr7 | 2.55 |
| Sr4 | 0.90 | 0.979 0.333 0.940 | 0.72 | N3 | 2.28 |
| Rb3 | 0.90 | 0.250 0.500 0.560 | 0.75 | As2 | 4.16 |
| N2 | 0.90 | 0.771 0.979 0.940 | 0.70 | N4 | 1.77 |
| N4 | 0.90 | 0.438 0.115 0.060 | 0.64 | N2 | 1.76 |
| Rb5 | 0.90 | 0.292 0.271 0.440 | 0.74 | As3 | 4.13 |
| Rb6 | 0.90 | 0.083 0.771 0.760 | 0.75 | N3 | 3.00 |
| Rb4 | 0.90 | 0.229 0.583 0.280 | 0.75 | As1 | 3.28 |
| Sr6 | 0.90 | 0.125 0.375 0.080 | 0.67 | N3 | 2.32 |
| Rb7 | 0.90 | 0.312 0.990 0.620 | 0.77 | As4 | 3.15 |
| Rb1 | 0.90 | 0.354 0.750 0.380 | 0.75 | As1 | 3.14 |
| Rb2 | 0.90 | 0.896 0.750 0.240 | 0.73 | N1 | 2.86 |
| Sr1 | 0.90 | 0.583 0.719 0.080 | 0.67 | N1 | 2.41 |
| Rb8 | 0.90 | 0.292 0.062 0.210 | 0.76 | N4 | 2.62 |
| Sr5 | 0.90 | 0.583 0.146 0.120 | 0.72 | N4 | 2.05 |
| Sr8 | 0.90 | 0.042 0.167 0.060 | 0.68 | N1 | 2.32 |
| Sr2 | 0.90 | 0.021 0.885 0.130 | 0.70 | N1 | 2.21 |
| Sr3 | 0.89 | 0.312 0.062 0.920 | 0.69 | N2 | 2.34 |
| N3 | 0.85 | 0.062 0.719 0.940 | 0.69 | Sr8 | 2.13 |
| N1 | 0.84 | 0.875 0.760 0.070 | 0.67 | Sr4 | 1.98 |
| As3 | 0.79 | 0.500 0.281 0.200 | 1.33 | Sr7 | 2.52 |
| As2 | 0.79 | 0.188 0.542 0.800 | 1.29 | Sr7 | 2.41 |
| As1 | 0.79 | 0.167 0.812 0.220 | 1.30 | Sr2 | 2.51 |
| As4 | 0.79 | 0.271 0.896 0.780 | 1.36 | Sr5 | 2.40 |

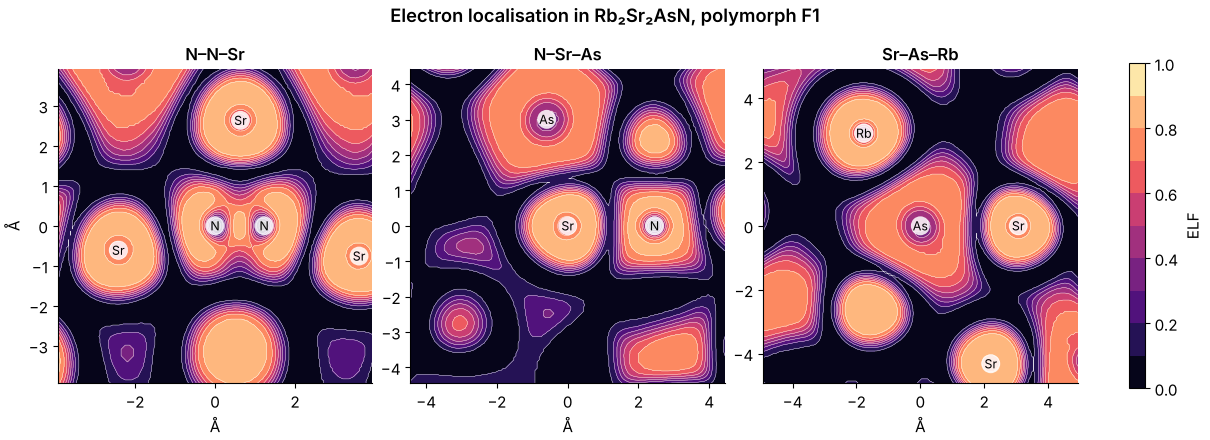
The electron localisation function of the valence electrons in planes through N–N–Sr, N–Sr–As and Sr–As–Rb. Atoms within 0.35 Å of a plane are labelled, and values inside their cores mean nothing. Any specks or ragged edges where the density is low are numerical noise.

VASP averages an electron's electrostatic energy in the smooth density over a small sphere round each nucleus. Between atoms of one element, a lower energy tends to bind the core electrons more tightly. It isn't a core level, which also feels exchange and correlation, and the true shape of the atom's own shells inside its sphere. So calculated core levels can split by more or less. These are VASP's values in eV, with the atoms in order of atomic number.

```
 average (electrostatic) potential at core
       1-122.1600       2-122.1600       3-126.1500       4-126.1500       5-122.2774
       6-122.2774       7-126.1388       8-126.1388       9 -37.9697      10 -37.9697
      11 -38.0849      12 -38.0849      13 -38.0280      14 -38.0280      15 -37.8974
      16 -37.8974      17 -61.0653      18 -60.6920      19 -61.1142      20 -61.0093
      21 -61.0093      22 -61.1142      23 -60.6920      24 -61.0653      25 -61.0855
      26 -60.7083      27 -61.0361      28 -60.8205      29 -60.8205      30 -61.0361
      31 -60.7083      32 -61.0855      33 -63.8846      34 -63.4979      35 -63.4979
      36 -63.8846      37 -63.3446      38 -63.1905      39 -63.1905      40 -63.3446
      41 -63.5444      42 -63.9132      43 -63.9132      44 -63.5444      45 -63.7497
      46 -63.3274      47 -63.3274      48 -63.7497
```

| Site | Energy at the core (eV) | Below the element's mean (eV) | Madelung potential of the Bader charges (V) | Of the nominal charges (V) |
| --- | --- | --- | --- | --- |
| Rb1 | -61.065 | +0.12 | -0.85 | +1.71 |
| Rb2 | -60.692 | -0.25 | -5.53 | -7.22 |
| Rb3 | -61.114 | +0.17 | -0.96 | +5.79 |
| Rb4 | -61.009 | +0.07 | -3.62 | +1.06 |
| Rb5 | -61.086 | +0.14 | -1.00 | +3.05 |
| Rb6 | -60.708 | -0.23 | -5.39 | -5.39 |
| Rb7 | -61.036 | +0.09 | -1.82 | -0.91 |
| Rb8 | -60.821 | -0.12 | -6.07 | -16.79 |
| Sr1 | -63.885 | +0.33 | -9.69 | -19.64 |
| Sr2 | -63.498 | -0.06 | -12.80 | -39.04 |
| Sr3 | -63.345 | -0.21 | -14.28 | -46.77 |
| Sr4 | -63.191 | -0.37 | -11.31 | -21.27 |
| Sr5 | -63.544 | -0.01 | -12.33 | -33.72 |
| Sr6 | -63.913 | +0.36 | -9.28 | -13.92 |
| Sr7 | -63.750 | +0.19 | -8.06 | -12.71 |
| Sr8 | -63.327 | -0.23 | -13.34 | -36.02 |
| As1 | -37.970 | -0.03 | +12.72 | +13.94 |
| As2 | -38.085 | +0.09 | +14.26 | +25.15 |
| As3 | -38.028 | +0.03 | +13.36 | +18.53 |
| As4 | -37.897 | -0.10 | +12.07 | +7.46 |
| N1 | -122.160 | -2.02 | +16.95 | +13.16 |
| N2 | -126.150 | +1.97 | +1.81 | -24.25 |
| N3 | -122.277 | -1.90 | +18.08 | +23.34 |
| N4 | -126.139 | +1.96 | +1.98 | -23.11 |

The Madelung potentials are Ewald sums over point charges at the other nuclei. A higher one binds electrons more tightly, but it leaves out the atom's own charge and the shapes of its neighbours, so it need not follow small shifts. Their energy, E = ½ Σ qV, is -6.52 eV per atom with the Bader charges and -13.07 with the nominal ones.

Maxima of the density away from the nuclei hold 0.013 electrons per atom, which are counted for no atom.
